# Thermal expansion and heat capacity: Ca5Mg4H14S2, polymorph F1

The nominal charges in Ca5Mg4H14S2 are Ca +2, Mg +2, H -1 and S -2.

The phonons here are calculated in the learned interatomic potential that was used for the structure search.

A harmonic crystal doesn't expand. A real one does because its frequencies change with strain, so that straining it can lower the phonons' free energy at the cost of some elastic energy. Two routes are taken. The first expands to first order about the static structure, which gives every direction. The second finds the least of the free energy over several volumes, which also gives the bulk modulus against temperature, but it keeps the static shape of the cell at each volume. Neither includes the change of frequency that the phonons' own amplitudes bring.

Polymorph F1's values are those of ordering F1-1 (P1, 50 atoms) alone. It stands for 100% of the weight at 300 K, which is its own and that of any other orderings that weren't calculated and are assigned to it. It is periodic, so disorder among the sites isn't included.

## Polymorph F1

The ordering (P1, 50 atoms) was taken from DFT and relaxed again in the learned potential, since phonons need a structure at rest in the forces that are used. Its volume went from 12.191 to 12.200 Å³ per atom, a change of 0.1%, and the furthest that an atom moved within the cell was 0.063 Å. The conventional cell is then a = 7.269, b = 9.093 and c = 9.847 Å, with α = 75.1°, β = 79.3° and γ = 78.4°.

The force constants come from moving each of the 50 atoms of the primitive cell by ±0.02 Å along three axes, in a supercell of 3350 atoms whose shortest repeat is 36.6 Å. On a mesh of 8×6×6 wave vectors, which avoids Γ, the frequencies reach 50.91 THz and average 19.05 THz. The lowest is 0.48 THz, so none is imaginary.

The mesh's modes are spread as follows, per atom of the crystal. Each mode is divided among the elements by their shares of its kinetic energy.

| Frequency (THz) | All | H | Mg | S | Ca |
| --- | --- | --- | --- | --- | --- |
| 0.00 to 1.70 | 0.0158 | 0.0005 | 0.0069 | 0.0019 | 0.0065 |
| 1.70 to 3.39 | 0.1321 | 0.0044 | 0.0441 | 0.0169 | 0.0667 |
| 3.39 to 5.09 | 0.3360 | 0.0070 | 0.0807 | 0.0444 | 0.2038 |
| 5.09 to 6.79 | 0.3668 | 0.0068 | 0.1064 | 0.0700 | 0.1836 |
| 6.79 to 8.49 | 0.2743 | 0.0077 | 0.1152 | 0.0596 | 0.0918 |
| 8.49 to 10.18 | 0.1933 | 0.0064 | 0.1047 | 0.0446 | 0.0376 |
| 10.18 to 11.88 | 0.0017 | 0.0000 | 0.0011 | 0.0003 | 0.0002 |
| 11.88 to 13.58 | 0.0329 | 0.0267 | 0.0046 | 0.0003 | 0.0013 |
| 13.58 to 15.27 | 0.0308 | 0.0272 | 0.0025 | 0.0001 | 0.0011 |
| 15.27 to 16.97 | 0.0365 | 0.0334 | 0.0020 | 0.0001 | 0.0009 |
| 16.97 to 18.67 | 0.0333 | 0.0314 | 0.0013 | 0.0000 | 0.0006 |
| 18.67 to 20.37 | 0.0564 | 0.0545 | 0.0012 | 0.0001 | 0.0006 |
| 20.37 to 22.06 | 0.0869 | 0.0851 | 0.0010 | 0.0002 | 0.0007 |
| 22.06 to 23.76 | 0.1071 | 0.1054 | 0.0009 | 0.0002 | 0.0006 |
| 23.76 to 25.46 | 0.1333 | 0.1319 | 0.0008 | 0.0002 | 0.0005 |
| 25.46 to 27.15 | 0.1199 | 0.1185 | 0.0008 | 0.0002 | 0.0004 |
| 27.15 to 28.85 | 0.1768 | 0.1752 | 0.0007 | 0.0003 | 0.0006 |
| 28.85 to 30.55 | 0.1199 | 0.1188 | 0.0005 | 0.0002 | 0.0004 |
| 30.55 to 32.25 | 0.1728 | 0.1714 | 0.0006 | 0.0002 | 0.0005 |
| 32.25 to 33.94 | 0.1381 | 0.1368 | 0.0006 | 0.0001 | 0.0005 |
| 33.94 to 35.64 | 0.1011 | 0.1002 | 0.0005 | 0.0001 | 0.0003 |
| 35.64 to 37.34 | 0.1086 | 0.1076 | 0.0007 | 0.0000 | 0.0003 |
| 37.34 to 39.03 | 0.0656 | 0.0649 | 0.0005 | 0.0000 | 0.0002 |
| 39.03 to 40.73 | 0.0764 | 0.0756 | 0.0007 | 0.0000 | 0.0001 |
| 40.73 to 42.43 | 0.0036 | 0.0036 | 0.0000 | 0.0000 | 0.0000 |
| 44.13 to 45.82 | 0.0297 | 0.0294 | 0.0003 | 0.0000 | 0.0000 |
| 45.82 to 47.52 | 0.0303 | 0.0299 | 0.0004 | 0.0000 | 0.0000 |
| 49.22 to 50.91 | 0.0200 | 0.0198 | 0.0002 | 0.0000 | 0.0000 |

### Heat capacity and entropy

With x = hν/kT, a mode adds k·x²eˣ/(eˣ − 1)² to the heat capacity, k[x/(eˣ − 1) − ln(1 − e⁻ˣ)] to the entropy, and hν/2 + kT ln(1 − e⁻ˣ) to the free energy. These are averaged over the mesh, and given per atom. The mean square frequency is 531.66 THz², which corresponds to a Debye temperature of (h/k)·√(5⟨ν²⟩/3) = 1429 K.

| T (K) | Free energy (meV) | Energy (meV) | Entropy (k) | Cv (k) | Cv (J/(g K)) |
| --- | --- | --- | --- | --- | --- |
| 0 | 118.18 | 118.18 | 0.0000 | 0.0000 | 0.0000 |
| 30 | 118.17 | 118.23 | 0.0212 | 0.0666 | 0.0368 |
| 40 | 118.14 | 118.31 | 0.0503 | 0.1442 | 0.0798 |
| 50 | 118.08 | 118.48 | 0.0927 | 0.2415 | 0.1336 |
| 75 | 117.73 | 119.28 | 0.2400 | 0.5001 | 0.2766 |
| 100 | 117.03 | 120.60 | 0.4150 | 0.7177 | 0.3969 |
| 125 | 115.94 | 122.34 | 0.5940 | 0.8853 | 0.4896 |
| 150 | 114.47 | 124.39 | 0.7676 | 1.0189 | 0.5635 |
| 200 | 110.46 | 129.27 | 1.0918 | 1.2393 | 0.6854 |
| 250 | 105.10 | 135.04 | 1.3899 | 1.4379 | 0.7952 |
| 300 | 98.51 | 141.65 | 1.6687 | 1.6247 | 0.8985 |
| 350 | 90.74 | 149.02 | 1.9323 | 1.7959 | 0.9932 |
| 400 | 81.87 | 157.09 | 2.1822 | 1.9482 | 1.0775 |
| 450 | 71.96 | 165.78 | 2.4195 | 2.0808 | 1.1508 |
| 500 | 61.04 | 175.00 | 2.6448 | 2.1947 | 1.2138 |
| 600 | 36.42 | 194.73 | 3.0618 | 2.3747 | 1.3134 |
| 700 | 8.39 | 215.79 | 3.4382 | 2.5057 | 1.3858 |
| 800 | −22.73 | 237.81 | 3.7794 | 2.6020 | 1.4390 |
| 900 | −56.66 | 260.56 | 4.0902 | 2.6740 | 1.4788 |
| 1000 | −93.15 | 283.85 | 4.3749 | 2.7288 | 1.5092 |

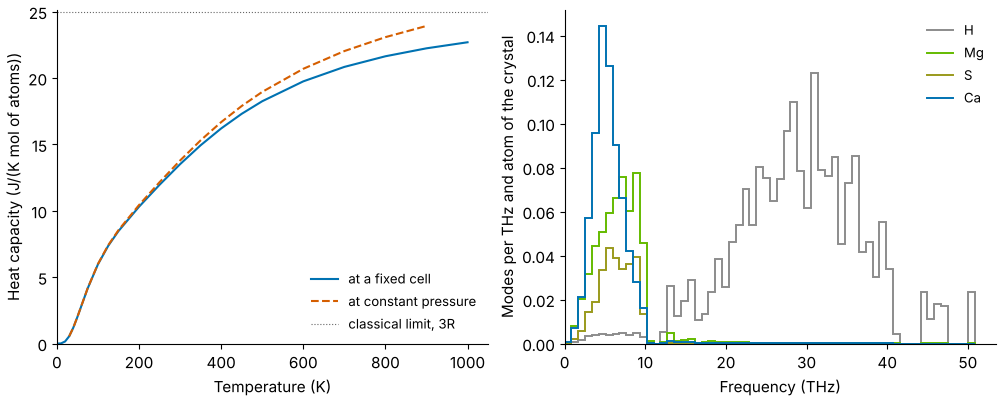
The lattice's heat capacity in F1 (left), and the density of the phonons from which it comes, divided among the elements by their shares of each mode's kinetic energy (right). The curve at constant pressure ends before the strain from warming passes 1.7% in the mean or 3% in one direction.

### Stiffness

The cell was strained by ±0.6% in each of the six Voigt directions, with shears as engineering strains, and its atoms were relaxed each time. x, y and z are the Cartesian axes in which the conventional cell's unit vectors are a = (1.000, 0.000, 0.000), b = (0.201, 0.980, 0.000), c = (0.186, 0.225, 0.957). Stresses are in GPa, and positive in tension.

| Strain | xx | yy | zz | yz | xz | xy | Energy (meV/atom) | Largest shift (Å) |
| --- | --- | --- | --- | --- | --- | --- | --- | --- |
| +xx | 0.674 | 0.184 | 0.207 | −0.001 | 0.001 | −0.008 | 0.155 | 0.017 |
| −xx | −0.702 | −0.189 | −0.210 | 0.002 | −0.001 | 0.005 | 0.159 | 0.018 |
| +yy | 0.184 | 0.516 | 0.114 | −0.004 | 0.000 | 0.007 | 0.119 | 0.026 |
| −yy | −0.190 | −0.536 | −0.122 | −0.001 | 0.000 | −0.005 | 0.122 | 0.021 |
| +zz | 0.207 | 0.113 | 0.529 | −0.021 | −0.001 | 0.010 | 0.122 | 0.036 |
| −zz | −0.211 | −0.122 | −0.561 | 0.018 | 0.001 | −0.009 | 0.127 | 0.029 |
| +yz | −0.003 | −0.006 | −0.021 | 0.178 | −0.001 | 0.010 | 0.040 | 0.031 |
| −yz | −0.002 | −0.002 | 0.016 | −0.168 | 0.000 | −0.010 | 0.039 | 0.031 |
| +xz | 0.000 | −0.001 | −0.002 | −0.001 | 0.221 | 0.017 | 0.051 | 0.012 |
| −xz | −0.003 | −0.001 | 0.000 | 0.000 | −0.221 | −0.017 | 0.051 | 0.012 |
| +xy | −0.012 | 0.003 | 0.009 | 0.010 | 0.017 | 0.246 | 0.056 | 0.018 |
| −xy | 0.001 | −0.008 | −0.010 | −0.010 | −0.017 | −0.248 | 0.056 | 0.015 |

Each column of the stiffness is the difference between two such stresses over 0.012. So C₁₁ = (0.674 − (−0.702))/0.012 = 114.7 GPa. Making the matrix symmetric and giving it the relaxed structure's symmetry changes no entry by more than 0.1 GPa.

| C (GPa) | xx | yy | zz | yz | xz | xy |
| --- | --- | --- | --- | --- | --- | --- |
| xx | 114.7 | 31.1 | 34.7 | −0.2 | 0.2 | −1.1 |
| yy | 31.1 | 87.7 | 19.6 | −0.3 | 0.0 | 0.9 |
| zz | 34.7 | 19.6 | 90.9 | −3.1 | −0.1 | 1.6 |
| yz | −0.2 | −0.3 | −3.1 | 28.9 | −0.1 | 1.7 |
| xz | 0.2 | 0.0 | −0.1 | −0.1 | 36.9 | 2.8 |
| xy | −1.1 | 0.9 | 1.6 | 1.7 | 2.8 | 41.1 |

Its least eigenvalue is 28.4 GPa, so it resists every strain. Its inverse is the compliance S, and one over the sum of S's upper left nine entries is the static bulk modulus under even pressure, 49.8 GPa.

### Grüneisen parameters

The force constants were calculated again in each of the twelve strained cells. A mode with eigenvector e and angular frequency ω then has γᵢ = −⟨e|∂D/∂εᵢ|e⟩/(2ω²) = −∂ln ω/∂εᵢ, where D is the dynamical matrix, and its volume parameter is the mean of γ along x, y and z. The optical modes at Γ are these. Modes within 0.005 THz share their mean. No separate long-range electric term is added to the phonons, so the splitting of longitudinal from transverse optical modes is missing at Γ and rough near it.

| Mode | THz | Mostly | γ xx | γ yy | γ zz | γ volume |
| --- | --- | --- | --- | --- | --- | --- |
| 4 | 1.83 | Mg 73% | 17.51 | 9.26 | 2.20 | 9.66 |
| 5 | 2.85 | Ca 55% | 6.32 | 4.24 | 2.38 | 4.31 |
| 6 | 3.05 | Ca 45% | 2.32 | 2.32 | 1.41 | 2.02 |
| 7 | 3.29 | Ca 45% | −0.14 | 0.67 | 3.84 | 1.46 |
| 8 | 3.38 | Ca 64% | 2.42 | 1.20 | 1.55 | 1.72 |
| 9 | 3.61 | Ca 63% | 1.61 | 1.74 | 1.78 | 1.71 |
| 10 | 3.73 | Ca 52% | 3.31 | 0.94 | −1.43 | 0.94 |
| 11 | 3.77 | Ca 60% | 0.48 | −0.15 | 3.92 | 1.42 |
| 12 | 3.98 | Ca 49% | 1.28 | 0.69 | 0.28 | 0.75 |
| 13 | 4.10 | Ca 63% | 2.13 | 1.38 | 1.40 | 1.63 |
| 14 | 4.12 | Ca 73% | 1.40 | 0.81 | 1.92 | 1.38 |
| 15 | 4.20 | Ca 67% | 1.10 | 1.41 | 1.30 | 1.27 |
| 16 | 4.23 | Ca 63% | 1.56 | 2.14 | 1.40 | 1.70 |
| 17 | 4.46 | Ca 75% | 1.88 | 1.39 | 0.90 | 1.39 |
| 18 | 4.49 | Ca 65% | 1.15 | 1.30 | 0.65 | 1.03 |
| 19 | 4.63 | Ca 64% | 1.57 | 0.60 | 0.65 | 0.94 |
| 20 | 4.71 | Ca 78% | 1.75 | 1.38 | 1.21 | 1.45 |
| 21 | 4.80 | Ca 47% | 1.61 | 1.38 | 1.54 | 1.51 |
| 22 | 4.87 | Ca 60% | 1.05 | 1.64 | 1.18 | 1.29 |
| 23 | 4.91 | Ca 57% | 1.23 | 1.42 | 1.22 | 1.29 |
| 24 | 4.97 | Ca 39% | 1.53 | 1.31 | 1.22 | 1.35 |
| 25 | 5.07 | Ca 69% | 0.65 | 2.24 | 1.06 | 1.32 |
| 26 | 5.16 | Ca 52% | 1.68 | 0.81 | 0.73 | 1.07 |
| 27 | 5.21 | Ca 62% | 1.22 | 1.49 | 1.27 | 1.33 |
| 28 | 5.24 | Ca 50% | 1.93 | 1.57 | 1.15 | 1.55 |
| 29 | 5.27 | Ca 70% | 0.99 | 2.55 | 0.63 | 1.39 |
| 30 | 5.41 | Ca 58% | 1.47 | 1.21 | 2.09 | 1.59 |
| 31 | 5.60 | Ca 48% | 1.22 | 1.43 | 1.31 | 1.32 |
| 32 | 5.61 | S 40% | 1.48 | 1.15 | 1.71 | 1.45 |
| 33 | 5.68 | Ca 54% | 1.89 | 0.95 | 0.73 | 1.19 |
| 34 | 5.88 | Ca 41% | 1.79 | 0.55 | 1.80 | 1.38 |
| 35 | 5.92 | Mg 45% | 1.46 | 0.87 | 0.66 | 1.00 |
| 36 | 6.11 | Mg 47% | 1.51 | 0.84 | 0.76 | 1.03 |
| 37 | 6.17 | Ca 49% | 1.51 | 0.83 | 1.01 | 1.12 |
| 38 | 6.25 | Ca 50% | 1.33 | 1.18 | 1.09 | 1.20 |
| 39 | 6.31 | Mg 41% | 1.40 | 1.30 | 0.67 | 1.12 |
| 40 | 6.43 | Ca 54% | 1.91 | 0.92 | 1.15 | 1.33 |
| 41 | 6.51 | S 39% | 1.84 | 1.27 | 0.57 | 1.23 |
| 42 | 6.58 | Ca 42% | 1.48 | 0.99 | 1.02 | 1.16 |
| 43 | 6.80 | S 37% | 2.14 | 1.19 | 0.73 | 1.35 |
| 44 | 6.82 | Ca 47% | 1.92 | 1.24 | 1.17 | 1.44 |
| 45 | 6.91 | Ca 49% | 1.34 | 1.28 | 0.32 | 0.98 |
| 46 | 7.07 | Ca 55% | 2.17 | 0.85 | 0.82 | 1.28 |
| 47 | 7.10 | Mg 42% | 1.41 | 1.08 | 0.92 | 1.14 |
| 48 | 7.27 | Mg 60% | 0.97 | 1.30 | 0.64 | 0.97 |
| 49 | 7.47 | Mg 47% | 1.81 | 1.15 | 0.93 | 1.30 |
| 50 | 7.53 | Ca 47% | 1.12 | 1.44 | 0.41 | 0.99 |
| 51 | 7.82 | Mg 46% | 1.12 | 1.06 | 0.88 | 1.02 |
| 52 | 8.03 | Mg 49% | 1.22 | 0.62 | 1.37 | 1.07 |
| 53 | 8.10 | Mg 37% | 2.26 | 1.71 | 0.49 | 1.48 |
| 54 | 8.20 | Mg 50% | 1.03 | 0.98 | 1.35 | 1.12 |
| 55 | 8.26 | Mg 39% | 2.40 | 2.01 | 0.65 | 1.69 |
| 56 | 8.55 | Mg 51% | 1.36 | 1.13 | 1.10 | 1.20 |
| 57 | 8.57 | Ca 33% | 1.91 | 0.97 | 1.23 | 1.37 |
| 58 | 8.65 | S 39% | 1.44 | 0.93 | 1.02 | 1.13 |
| 59 | 8.83 | Mg 39% | 1.18 | 0.96 | 0.70 | 0.95 |
| 60 | 9.10 | Mg 66% | 1.58 | 0.61 | 0.29 | 0.83 |
| 61 | 9.20 | S 43% | 2.72 | 1.56 | 0.33 | 1.53 |
| 62 | 9.31 | Mg 56% | 1.09 | 1.03 | 1.17 | 1.09 |
| 63 | 9.37 | Mg 57% | 2.11 | 1.50 | 0.75 | 1.45 |
| 64 | 9.59 | Mg 70% | 1.76 | 1.58 | 0.67 | 1.33 |
| 65 | 9.67 | Mg 64% | 1.68 | 1.27 | 0.55 | 1.17 |
| 66 | 9.92 | Mg 61% | 0.39 | 0.53 | 1.28 | 0.73 |
| 67 | 12.50 | H 87% | 1.03 | 1.26 | 0.42 | 0.90 |
| 68 | 13.31 | H 77% | 1.67 | 0.32 | 0.37 | 0.79 |
| 69 | 13.88 | H 93% | 2.08 | 1.66 | 1.54 | 1.76 |
| 70 | 15.59 | H 86% | 0.07 | 2.12 | 2.30 | 1.50 |
| 71 | 15.98 | H 95% | 0.43 | 1.88 | 1.04 | 1.12 |
| 72 | 16.99 | H 92% | 1.37 | 0.72 | 1.51 | 1.20 |
| 73 | 18.38 | H 94% | 1.47 | 1.28 | 0.50 | 1.08 |
| 74 | 19.42 | H 98% | 1.13 | 1.13 | 0.15 | 0.80 |
| 75 | 19.68 | H 96% | 0.69 | 0.83 | 0.88 | 0.80 |
| 76 | 20.56 | H 97% | 0.23 | 2.20 | 0.40 | 0.94 |
| 77 | 20.90 | H 98% | −0.12 | 1.25 | 0.44 | 0.52 |
| 78 | 21.12 | H 97% | 1.97 | 0.91 | 0.73 | 1.20 |
| 79 | 21.64 | H 98% | 0.99 | 1.66 | 0.75 | 1.14 |
| 80 | 21.97 | H 99% | 2.04 | 2.25 | 1.37 | 1.89 |
| 81 | 22.11 | H 97% | 0.70 | 1.36 | 0.89 | 0.99 |
| 82 | 22.30 | H 98% | 1.36 | 1.69 | 0.24 | 1.10 |
| 83 | 22.47 | H 98% | 0.96 | 1.49 | 1.18 | 1.21 |
| 84 | 23.00 | H 99% | 0.98 | 1.43 | 1.34 | 1.25 |
| 85 | 23.16 | H 99% | 1.07 | 0.84 | 0.95 | 0.95 |
| 86 | 23.44 | H 99% | 1.03 | 1.79 | 1.12 | 1.31 |
| 87 | 24.33 | H 99% | 1.56 | 1.66 | 1.17 | 1.47 |
| 88 | 24.44 | H 99% | 0.69 | 1.03 | 1.15 | 0.96 |
| 89 | 24.60 | H 99% | 0.61 | 0.75 | 0.77 | 0.71 |
| 90 | 24.82 | H 99% | 1.14 | 0.58 | 1.61 | 1.11 |
| 91 | 24.99 | H 99% | 0.19 | 0.91 | 1.67 | 0.92 |
| 92 | 25.17 | H 99% | 0.88 | 1.26 | 1.03 | 1.05 |
| 93 | 25.48 | H 99% | 0.82 | 1.51 | 1.28 | 1.20 |
| 94 | 25.62 | H 99% | 1.09 | 1.17 | 1.10 | 1.12 |
| 95 | 26.00 | H 99% | 0.61 | 1.10 | 0.86 | 0.86 |
| 96 | 26.44 | H 98% | 0.77 | 0.97 | 0.66 | 0.80 |
| 97 | 26.72 | H 99% | 1.19 | 1.30 | 0.96 | 1.15 |
| 98 | 26.81 | H 99% | 0.77 | 1.03 | 0.77 | 0.86 |
| 99 | 27.15 | H 99% | 0.96 | 0.82 | 0.78 | 0.85 |
| 100 | 27.50 | H 99% | 0.97 | 1.24 | 0.95 | 1.05 |
| 101 | 27.54 | H 99% | 0.96 | 0.86 | 0.82 | 0.88 |
| 102 | 27.91 | H 99% | 0.71 | 0.91 | 1.10 | 0.91 |
| 103 | 28.00 | H 99% | 0.63 | 1.23 | 0.87 | 0.91 |
| 104 | 28.07 | H 99% | 0.90 | 0.98 | 0.90 | 0.93 |
| 105 | 28.49 | H 99% | 0.91 | 1.17 | 1.12 | 1.07 |
| 106 | 28.66 | H 99% | 0.99 | 0.87 | 1.02 | 0.96 |
| 107 | 28.75 | H 99% | 1.22 | 0.94 | 0.92 | 1.03 |
| 108 | 28.88 | H 99% | 1.02 | 1.45 | 1.20 | 1.22 |
| 109 | 29.08 | H 99% | 0.78 | 0.75 | 0.87 | 0.80 |
| 110 | 29.44 | H 99% | 0.65 | 1.25 | 1.04 | 0.98 |
| 111 | 29.59 | H 99% | 0.94 | 0.79 | 0.98 | 0.90 |
| 112 | 30.19 | H 99% | 0.80 | 0.91 | 1.07 | 0.92 |
| 113 | 30.47 | H 99% | 0.76 | 1.22 | 1.25 | 1.08 |
| 114 | 30.74 | H 99% | 0.77 | 0.87 | 0.89 | 0.84 |
| 115 | 30.82 | H 99% | 1.06 | 0.93 | 1.02 | 1.00 |
| 116 | 31.03 | H 99% | 0.89 | 0.49 | 0.79 | 0.72 |
| 117 | 31.11 | H 99% | 0.87 | 0.96 | 0.81 | 0.88 |
| 118 | 31.34 | H 99% | 0.67 | 1.22 | 1.03 | 0.97 |
| 119 | 31.42 | H 99% | 0.71 | 0.98 | 1.18 | 0.96 |
| 120 | 31.79 | H 99% | 0.85 | 0.85 | 0.72 | 0.81 |
| 121 | 31.99 | H 99% | 0.90 | 0.78 | 1.01 | 0.89 |
| 122 | 32.24 | H 99% | 0.76 | 0.78 | 1.17 | 0.90 |
| 123 | 32.34 | H 99% | 1.12 | −0.08 | 0.14 | 0.39 |
| 124 | 32.63 | H 99% | 0.52 | 0.93 | 0.87 | 0.77 |
| 125 | 32.86 | H 99% | 0.51 | 0.92 | 1.04 | 0.82 |
| 126 | 33.08 | H 99% | 0.76 | 0.61 | 0.94 | 0.77 |
| 127 | 33.20 | H 99% | 0.68 | 0.61 | 1.06 | 0.79 |
| 128 | 33.46 | H 99% | 1.20 | 0.97 | 0.72 | 0.96 |
| 129 | 33.65 | H 99% | 1.04 | 1.09 | 0.84 | 0.99 |
| 130 | 34.02 | H 99% | 0.76 | 0.23 | 1.18 | 0.73 |
| 131 | 35.07 | H 99% | 0.83 | 0.75 | 0.86 | 0.81 |
| 132 | 35.10 | H 99% | 0.71 | 0.53 | 1.10 | 0.78 |
| 133 | 35.28 | H 99% | 0.84 | 0.51 | 0.96 | 0.77 |
| 134 | 35.52 | H 99% | 1.18 | 0.95 | 0.50 | 0.88 |
| 135 | 35.67 | H 99% | 0.82 | 0.87 | 0.80 | 0.83 |
| 136 | 35.99 | H 99% | 0.62 | 0.75 | 0.78 | 0.72 |
| 137 | 36.15 | H 99% | 0.72 | 0.74 | 0.86 | 0.77 |
| 138 | 36.76 | H 99% | 0.81 | 0.71 | 1.39 | 0.97 |
| 139 | 37.34 | H 99% | 0.94 | 0.36 | 1.10 | 0.80 |
| 140 | 37.73 | H 99% | 0.99 | 0.78 | 0.68 | 0.82 |
| 141 | 38.08 | H 98% | 0.66 | 0.67 | 1.42 | 0.92 |
| 142 | 38.54 | H 99% | 0.76 | 0.66 | 1.00 | 0.81 |
| 143 | 39.22 | H 99% | 0.52 | 0.96 | 0.96 | 0.82 |
| 144 | 39.77 | H 99% | 0.39 | 0.72 | 1.05 | 0.72 |
| 145 | 39.83 | H 99% | 0.60 | 0.09 | 0.72 | 0.47 |
| 146 | 40.62 | H 98% | 0.54 | 0.20 | 0.73 | 0.49 |
| 147 | 44.49 | H 99% | 1.39 | 0.23 | 0.75 | 0.79 |
| 148 | 45.97 | H 99% | 0.92 | −0.01 | 0.55 | 0.48 |
| 149 | 46.55 | H 99% | 0.36 | 0.26 | 1.05 | 0.56 |
| 150 | 50.71 | H 99% | 1.87 | 0.08 | 0.29 | 0.75 |

Over the whole mesh, with the branches numbered by frequency at each wave vector:

| Branch | Range (THz) | Mean γ | Its standard deviation | Heat capacity at 300 K (k) | Mostly |
| --- | --- | --- | --- | --- | --- |
| 1 | 0.48 to 2.04 | 7.83 | 3.00 | 0.994 | Mg 56% |
| 2 | 0.51 to 2.56 | 2.65 | 1.18 | 0.991 | Ca 51% |
| 3 | 0.91 to 2.92 | 2.76 | 1.73 | 0.988 | Ca 49% |
| 4 | 1.84 to 3.06 | 2.57 | 1.47 | 0.985 | Ca 52% |
| 5 | 2.53 to 3.18 | 1.93 | 0.93 | 0.982 | Ca 52% |
| 6 | 2.80 to 3.30 | 1.66 | 0.48 | 0.980 | Ca 53% |
| 7 | 2.99 to 3.44 | 1.44 | 0.40 | 0.978 | Ca 55% |
| 8 | 3.17 to 3.56 | 1.37 | 0.27 | 0.976 | Ca 56% |
| 9 | 3.29 to 3.68 | 1.38 | 0.21 | 0.973 | Ca 57% |
| 10 | 3.50 to 3.80 | 1.40 | 0.18 | 0.972 | Ca 59% |
| 11 | 3.67 to 3.97 | 1.34 | 0.21 | 0.970 | Ca 58% |
| 12 | 3.79 to 4.11 | 1.24 | 0.25 | 0.967 | Ca 61% |
| 13 | 3.85 to 4.24 | 1.24 | 0.22 | 0.966 | Ca 60% |
| 14 | 3.99 to 4.31 | 1.25 | 0.21 | 0.964 | Ca 60% |
| 15 | 4.07 to 4.42 | 1.20 | 0.17 | 0.962 | Ca 61% |
| 16 | 4.21 to 4.52 | 1.24 | 0.18 | 0.960 | Ca 62% |
| 17 | 4.32 to 4.58 | 1.31 | 0.17 | 0.959 | Ca 64% |
| 18 | 4.42 to 4.69 | 1.34 | 0.17 | 0.957 | Ca 64% |
| 19 | 4.51 to 4.79 | 1.34 | 0.15 | 0.955 | Ca 66% |
| 20 | 4.57 to 4.90 | 1.33 | 0.15 | 0.954 | Ca 63% |
| 21 | 4.63 to 4.96 | 1.34 | 0.16 | 0.952 | Ca 61% |
| 22 | 4.70 to 5.03 | 1.34 | 0.13 | 0.950 | Ca 61% |
| 23 | 4.79 to 5.13 | 1.37 | 0.13 | 0.949 | Ca 60% |
| 24 | 4.89 to 5.22 | 1.33 | 0.14 | 0.947 | Ca 58% |
| 25 | 4.97 to 5.31 | 1.31 | 0.15 | 0.946 | Ca 55% |
| 26 | 5.03 to 5.35 | 1.28 | 0.13 | 0.944 | Ca 57% |
| 27 | 5.12 to 5.45 | 1.31 | 0.11 | 0.943 | Ca 58% |
| 28 | 5.21 to 5.53 | 1.30 | 0.11 | 0.941 | Ca 60% |
| 29 | 5.25 to 5.61 | 1.36 | 0.13 | 0.940 | Ca 57% |
| 30 | 5.37 to 5.65 | 1.32 | 0.11 | 0.938 | Ca 55% |
| 31 | 5.46 to 5.72 | 1.29 | 0.11 | 0.936 | Ca 53% |
| 32 | 5.57 to 5.79 | 1.29 | 0.10 | 0.934 | Ca 51% |
| 33 | 5.66 to 5.91 | 1.28 | 0.10 | 0.932 | Ca 50% |
| 34 | 5.72 to 5.98 | 1.26 | 0.09 | 0.930 | Ca 48% |
| 35 | 5.90 to 6.05 | 1.21 | 0.14 | 0.927 | Ca 46% |
| 36 | 5.98 to 6.15 | 1.22 | 0.12 | 0.925 | Ca 48% |
| 37 | 6.09 to 6.26 | 1.21 | 0.11 | 0.923 | Ca 49% |
| 38 | 6.15 to 6.38 | 1.20 | 0.13 | 0.920 | Ca 47% |
| 39 | 6.29 to 6.47 | 1.18 | 0.10 | 0.917 | Ca 44% |
| 40 | 6.39 to 6.61 | 1.19 | 0.11 | 0.915 | Ca 45% |
| 41 | 6.51 to 6.68 | 1.15 | 0.09 | 0.912 | Ca 43% |
| 42 | 6.60 to 6.78 | 1.17 | 0.11 | 0.910 | Ca 43% |
| 43 | 6.69 to 6.90 | 1.19 | 0.14 | 0.907 | Ca 39% |
| 44 | 6.78 to 6.98 | 1.23 | 0.14 | 0.905 | Ca 38% |
| 45 | 6.87 to 7.12 | 1.20 | 0.10 | 0.902 | Mg 39% |
| 46 | 6.96 to 7.22 | 1.12 | 0.12 | 0.899 | Mg 43% |
| 47 | 7.06 to 7.37 | 1.13 | 0.12 | 0.896 | Mg 44% |
| 48 | 7.19 to 7.45 | 1.16 | 0.12 | 0.893 | Mg 44% |
| 49 | 7.35 to 7.56 | 1.19 | 0.11 | 0.890 | Mg 42% |
| 50 | 7.46 to 7.73 | 1.12 | 0.07 | 0.887 | Mg 44% |
| 51 | 7.53 to 7.83 | 1.10 | 0.09 | 0.883 | Mg 43% |
| 52 | 7.68 to 8.04 | 1.10 | 0.10 | 0.879 | Mg 44% |
| 53 | 7.82 to 8.15 | 1.18 | 0.11 | 0.875 | Mg 40% |
| 54 | 7.90 to 8.30 | 1.22 | 0.20 | 0.871 | Mg 44% |
| 55 | 8.04 to 8.42 | 1.26 | 0.16 | 0.867 | Mg 38% |
| 56 | 8.15 to 8.56 | 1.15 | 0.12 | 0.863 | Mg 40% |
| 57 | 8.28 to 8.63 | 1.16 | 0.15 | 0.860 | Mg 47% |
| 58 | 8.48 to 8.77 | 1.04 | 0.14 | 0.855 | Mg 49% |
| 59 | 8.61 to 9.02 | 1.02 | 0.12 | 0.850 | Mg 49% |
| 60 | 8.75 to 9.15 | 1.18 | 0.26 | 0.845 | Mg 59% |
| 61 | 8.89 to 9.25 | 1.56 | 0.16 | 0.841 | Mg 50% |
| 62 | 8.96 to 9.33 | 1.34 | 0.17 | 0.839 | Mg 58% |
| 63 | 9.12 to 9.48 | 1.30 | 0.09 | 0.834 | Mg 59% |
| 64 | 9.31 to 9.70 | 1.26 | 0.07 | 0.827 | Mg 54% |
| 65 | 9.44 to 9.89 | 1.16 | 0.11 | 0.821 | Mg 58% |
| 66 | 9.79 to 10.23 | 0.89 | 0.08 | 0.812 | Mg 63% |
| 67 | 12.53 to 13.20 | 0.88 | 0.11 | 0.711 | H 81% |
| 68 | 13.13 to 14.04 | 0.87 | 0.14 | 0.686 | H 83% |
| 69 | 13.97 to 14.84 | 1.40 | 0.11 | 0.651 | H 88% |
| 70 | 15.13 to 15.80 | 1.21 | 0.25 | 0.617 | H 90% |
| 71 | 15.81 to 16.64 | 1.44 | 0.20 | 0.590 | H 93% |
| 72 | 16.93 to 18.04 | 1.22 | 0.13 | 0.536 | H 94% |
| 73 | 18.17 to 18.89 | 1.03 | 0.09 | 0.503 | H 95% |
| 74 | 18.77 to 19.54 | 0.86 | 0.08 | 0.482 | H 97% |
| 75 | 19.31 to 20.16 | 0.72 | 0.11 | 0.466 | H 97% |
| 76 | 19.88 to 20.81 | 0.85 | 0.10 | 0.443 | H 97% |
| 77 | 20.43 to 21.11 | 0.88 | 0.15 | 0.427 | H 98% |
| 78 | 20.79 to 21.47 | 1.09 | 0.08 | 0.415 | H 98% |
| 79 | 21.50 to 21.97 | 1.26 | 0.17 | 0.397 | H 98% |
| 80 | 21.91 to 22.14 | 1.19 | 0.21 | 0.389 | H 98% |
| 81 | 22.07 to 22.39 | 1.07 | 0.09 | 0.383 | H 98% |
| 82 | 22.30 to 22.64 | 1.08 | 0.11 | 0.375 | H 98% |
| 83 | 22.48 to 22.99 | 1.27 | 0.14 | 0.366 | H 98% |
| 84 | 22.90 to 23.61 | 1.25 | 0.14 | 0.354 | H 99% |
| 85 | 23.14 to 23.82 | 1.25 | 0.12 | 0.344 | H 99% |
| 86 | 23.46 to 24.05 | 1.08 | 0.10 | 0.336 | H 99% |
| 87 | 24.02 to 24.36 | 1.10 | 0.12 | 0.326 | H 99% |
| 88 | 24.18 to 24.58 | 1.07 | 0.10 | 0.321 | H 99% |
| 89 | 24.34 to 24.80 | 1.08 | 0.10 | 0.316 | H 99% |
| 90 | 24.60 to 25.07 | 1.04 | 0.10 | 0.309 | H 99% |
| 91 | 24.75 to 25.35 | 1.06 | 0.08 | 0.304 | H 99% |
| 92 | 25.17 to 25.59 | 1.00 | 0.10 | 0.294 | H 99% |
| 93 | 25.32 to 25.83 | 1.04 | 0.10 | 0.288 | H 99% |
| 94 | 25.62 to 26.17 | 0.99 | 0.10 | 0.280 | H 99% |
| 95 | 26.02 to 26.38 | 0.91 | 0.07 | 0.273 | H 99% |
| 96 | 26.37 to 26.71 | 0.97 | 0.07 | 0.266 | H 99% |
| 97 | 26.63 to 26.96 | 0.94 | 0.08 | 0.260 | H 99% |
| 98 | 26.85 to 27.27 | 0.96 | 0.05 | 0.253 | H 99% |
| 99 | 27.08 to 27.48 | 0.93 | 0.05 | 0.248 | H 99% |
| 100 | 27.32 to 27.66 | 0.97 | 0.06 | 0.244 | H 99% |
| 101 | 27.57 to 27.90 | 0.94 | 0.06 | 0.239 | H 99% |
| 102 | 27.78 to 28.05 | 0.96 | 0.05 | 0.235 | H 99% |
| 103 | 27.97 to 28.36 | 0.95 | 0.05 | 0.230 | H 99% |
| 104 | 28.15 to 28.48 | 0.96 | 0.09 | 0.226 | H 99% |
| 105 | 28.37 to 28.62 | 1.03 | 0.09 | 0.222 | H 99% |
| 106 | 28.60 to 28.79 | 1.03 | 0.09 | 0.218 | H 99% |
| 107 | 28.73 to 28.93 | 1.01 | 0.09 | 0.215 | H 99% |
| 108 | 28.88 to 29.19 | 0.94 | 0.06 | 0.212 | H 99% |
| 109 | 29.10 to 29.49 | 0.88 | 0.05 | 0.206 | H 99% |
| 110 | 29.35 to 29.67 | 0.84 | 0.05 | 0.202 | H 99% |
| 111 | 29.50 to 30.04 | 0.91 | 0.04 | 0.196 | H 99% |
| 112 | 30.02 to 30.32 | 0.95 | 0.03 | 0.189 | H 99% |
| 113 | 30.35 to 30.66 | 0.89 | 0.09 | 0.183 | H 99% |
| 114 | 30.58 to 30.84 | 0.92 | 0.07 | 0.180 | H 99% |
| 115 | 30.69 to 30.98 | 0.90 | 0.05 | 0.178 | H 99% |
| 116 | 30.81 to 31.12 | 0.91 | 0.06 | 0.176 | H 99% |
| 117 | 31.08 to 31.24 | 0.97 | 0.07 | 0.173 | H 99% |
| 118 | 31.15 to 31.45 | 0.89 | 0.05 | 0.170 | H 99% |
| 119 | 31.39 to 31.71 | 0.87 | 0.06 | 0.166 | H 99% |
| 120 | 31.58 to 31.97 | 0.87 | 0.07 | 0.162 | H 99% |
| 121 | 31.85 to 32.19 | 0.88 | 0.04 | 0.158 | H 99% |
| 122 | 32.10 to 32.45 | 0.80 | 0.11 | 0.154 | H 99% |
| 123 | 32.25 to 32.66 | 0.75 | 0.11 | 0.152 | H 99% |
| 124 | 32.62 to 32.94 | 0.74 | 0.05 | 0.146 | H 99% |
| 125 | 32.87 to 33.20 | 0.79 | 0.03 | 0.143 | H 99% |
| 126 | 33.11 to 33.40 | 0.75 | 0.08 | 0.140 | H 99% |
| 127 | 33.22 to 33.62 | 0.82 | 0.04 | 0.137 | H 99% |
| 128 | 33.47 to 33.76 | 0.88 | 0.04 | 0.134 | H 99% |
| 129 | 33.67 to 34.36 | 0.82 | 0.07 | 0.128 | H 99% |
| 130 | 34.01 to 34.64 | 0.79 | 0.05 | 0.126 | H 99% |
| 131 | 34.72 to 35.06 | 0.80 | 0.05 | 0.118 | H 99% |
| 132 | 34.86 to 35.13 | 0.70 | 0.06 | 0.117 | H 99% |
| 133 | 34.99 to 35.44 | 0.84 | 0.04 | 0.114 | H 99% |
| 134 | 35.53 to 35.89 | 0.75 | 0.08 | 0.108 | H 99% |
| 135 | 35.66 to 36.14 | 0.81 | 0.10 | 0.107 | H 99% |
| 136 | 35.90 to 36.38 | 0.76 | 0.08 | 0.104 | H 99% |
| 137 | 36.14 to 36.58 | 0.81 | 0.06 | 0.102 | H 99% |
| 138 | 36.55 to 37.28 | 0.91 | 0.06 | 0.095 | H 99% |
| 139 | 36.81 to 37.37 | 0.83 | 0.05 | 0.093 | H 99% |
| 140 | 37.55 to 37.99 | 0.91 | 0.03 | 0.088 | H 99% |
| 141 | 37.80 to 38.57 | 0.88 | 0.04 | 0.084 | H 99% |
| 142 | 38.12 to 38.89 | 0.87 | 0.07 | 0.081 | H 99% |
| 143 | 39.07 to 39.55 | 0.76 | 0.05 | 0.075 | H 99% |
| 144 | 39.73 to 39.85 | 0.76 | 0.06 | 0.070 | H 99% |
| 145 | 39.83 to 39.98 | 0.46 | 0.07 | 0.069 | H 99% |
| 146 | 40.43 to 40.91 | 0.49 | 0.01 | 0.064 | H 98% |
| 147 | 44.49 to 44.64 | 0.78 | 0.01 | 0.041 | H 99% |
| 148 | 45.71 to 46.04 | 0.47 | 0.01 | 0.035 | H 99% |
| 149 | 46.57 to 46.87 | 0.56 | 0.01 | 0.032 | H 99% |
| 150 | 50.72 to 50.91 | 0.74 | 0.00 | 0.020 | H 99% |

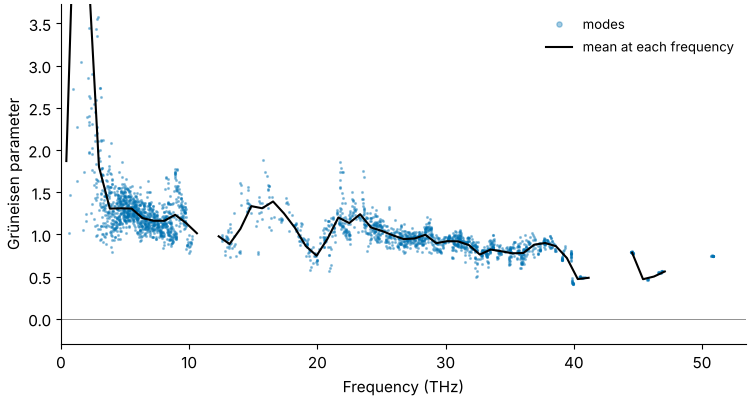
The volume Grüneisen parameters of 2,500 modes of F1 picked at random from the mesh, of which 22 lie outside the plot. A positive one softens as the crystal swells. Modes with a negative one hold 0.0% of the heat capacity at 300 K.

### Expansion to first order

Warming at a fixed cell builds up a thermal pressure, positive in compression, whose slope with temperature is Σ c·γᵢ/V over the modes, where c is a mode's heat capacity. Letting the cell yield turns that into α = S·Σ c·γ/V. At 300 K, Cv = 1.6247 k per atom and V = 12.200 Å³ per atom, so Cv/V = 1.8387 MPa/K.

| Direction | γ, weighted by heat capacity | Thermal pressure's slope (MPa/K) | α (10⁻⁶/K) |
| --- | --- | --- | --- |
| xx | 1.660 | 3.052 | 18.84 |
| yy | 1.277 | 2.349 | 17.87 |
| zz | 1.051 | 1.932 | 9.62 |
| yz | −0.268 | −0.492 | −15.86 |
| xz | −0.005 | −0.008 | −0.51 |
| xy | 0.038 | 0.070 | 2.13 |

The first three add up to a volume coefficient of 46.3×10⁻⁶/K, and the shears are engineering strains. The tensor's principal values are 4.8, 18.6, 23.0×10⁻⁶/K. Zero-point motion alone swells the static cell by 2.91% in volume. The heat capacity at constant pressure adds T·V·α·C·α, which is 0.0334 k per atom at 300 K.

| T (K) | γ = αBV/Cv | α along a (10⁻⁶/K) | along b | along c | α volume | Volume over the static one (%) | Cp (J/(K mol of atoms)) |
| --- | --- | --- | --- | --- | --- | --- | --- |
| 30 | 2.603 | 2.50 | 1.89 | −0.65 | 3.94 | 2.912 | 0.554 |
| 40 | 2.079 | 4.03 | 2.99 | −0.76 | 6.81 | 2.917 | 1.200 |
| 50 | 1.811 | 5.53 | 4.12 | −0.61 | 9.93 | 2.926 | 2.011 |
| 75 | 1.539 | 8.93 | 6.83 | 0.29 | 17.48 | 2.960 | 4.171 |
| 100 | 1.442 | 11.54 | 9.03 | 1.22 | 23.49 | 3.012 | 5.996 |
| 125 | 1.394 | 13.42 | 10.72 | 2.00 | 28.01 | 3.076 | 7.409 |
| 150 | 1.363 | 14.79 | 12.10 | 2.68 | 31.54 | 3.151 | 8.544 |
| 200 | 1.321 | 16.62 | 14.42 | 4.02 | 37.17 | 3.323 | 10.431 |
| 250 | 1.286 | 17.87 | 16.48 | 5.47 | 41.99 | 3.521 | 12.151 |
| 300 | 1.256 | 18.84 | 18.33 | 6.94 | 46.34 | 3.742 | 13.786 |
| 350 | 1.231 | 19.64 | 19.95 | 8.34 | 50.19 | 3.984 | 15.304 |
| 400 | 1.210 | 20.31 | 21.34 | 9.59 | 53.54 | 4.243 | 16.675 |
| 450 | 1.194 | 20.88 | 22.50 | 10.68 | 56.40 | 4.519 | 17.888 |
| 500 | 1.180 | 21.36 | 23.47 | 11.61 | 58.81 | 4.807 | 18.952 |
| 600 | 1.161 | 22.11 | 24.94 | 13.06 | 62.57 | 5.415 | 20.690 |
| 700 | 1.147 | 22.66 | 25.98 | 14.10 | 65.27 | 6.055 | 22.026 |
| 800 | 1.138 | 23.07 | 26.72 | 14.86 | 67.22 | 6.718 | 23.073 |
| 900 | 1.131 | 23.37 | 27.26 | 15.43 | 68.68 | 7.397 | 23.918 |

Under 30 K the mesh is too coarse for the few modes that count. By 1000 K the strain from warming has passed 1.7% in the mean or 3% in one direction, and a theory of first order gives no value.

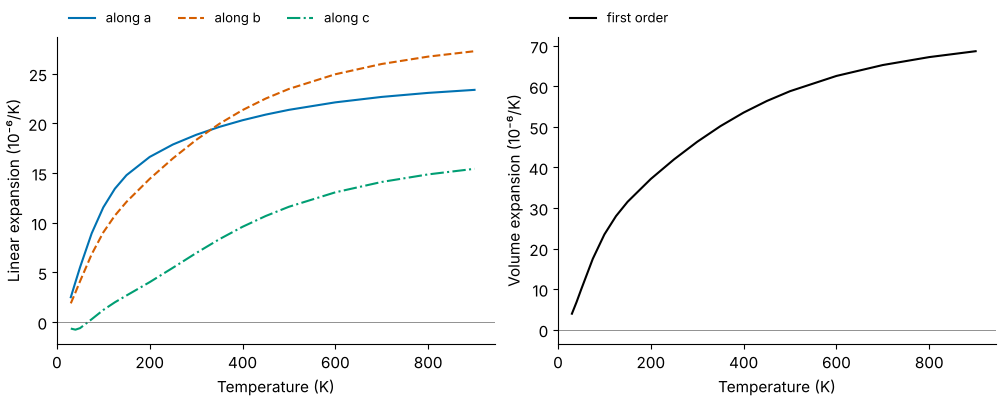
The coefficients of thermal expansion of F1, along the conventional cell's axes to first order (left) and of its volume (right). The first-order curves end before the strain from warming passes 1.7% in the mean or 3% in one direction.

### The quasi-harmonic approximation over volume

At each of these volumes the cell's shape and the atoms were relaxed in the static potential, and the phonons were calculated again. Energies are in meV per atom, the static one being measured from the static minimum.

| Change (%) | Volume (Å³/atom) | Static energy | Static pressure (GPa) | Lowest mode (THz) | Mean (THz) | Phonons' free energy at 0 K | 300 K | 600 K | 900 K | In the fit |
| --- | --- | --- | --- | --- | --- | --- | --- | --- | --- | --- |
| −3.5 | 11.773 | 2.48 | 1.919 | 0.51 | 19.697 | 122.19 | 103.60 | 43.72 | −46.74 | no |
| −2.0 | 11.956 | 0.79 | 1.054 | 0.51 | 19.412 | 120.42 | 101.35 | 40.51 | −51.09 | yes |
| −1.0 | 12.078 | 0.19 | 0.513 | 0.50 | 19.229 | 119.29 | 99.90 | 38.42 | −53.95 | yes |
| 0.0 | 12.200 | 0.00 | 0.000 | 0.50 | 19.051 | 118.18 | 98.51 | 36.42 | −56.66 | yes |
| 1.0 | 12.322 | 0.19 | −0.480 | 0.46 | 18.873 | 117.08 | 97.03 | 34.24 | −59.66 | yes |
| 2.0 | 12.444 | 0.72 | −0.935 | 0.49 | 18.720 | 116.13 | 96.04 | 32.99 | −61.29 | yes |
| 3.5 | 12.627 | 2.17 | −1.598 | 0.48 | 18.454 | 114.48 | 93.86 | 29.77 | −65.72 | no |
| 5.0 | 12.810 | 4.36 | −2.217 | 0.47 | 18.190 | 112.84 | 91.52 | 26.20 | −70.69 | no |
| 7.0 | 13.054 | 8.32 | −2.971 | 0.45 | 17.879 | 110.92 | 89.09 | 22.71 | −75.45 | no |
| 9.5 | 13.359 | 14.78 | −3.802 | 0.45 | 17.526 | 108.72 | 86.45 | 18.99 | −80.48 | no |

Modes that are imaginary or under 0.1 THz are left out of the sums, and take their entropy with them. So the fit uses the longest run of volumes round the static one in which a real lowest mode keeps a third of its frequency, the share that is left out changes by under 0.05%, the cell relaxed, and the results lie on smooth curves.

Fewer than five volumes remain, or the least free energy lies outside them even at 0 K, so this route gives no value.

### Error bars

The first-order calculation was repeated with a supercell of 1500 atoms, a mesh of 6×4×4 and strains of ±1.0%. Its lowest mode is 0.72 THz. At 300 K the two runs give the following.

| Run | α along a (10⁻⁶/K) | along b | along c | α volume | γ = αBV/Cv | Static B (GPa) | Cp (J/(K mol of atoms)) | Entropy (J/(K mol of atoms)) |
| --- | --- | --- | --- | --- | --- | --- | --- | --- |
| Main | 18.84 | 18.33 | 6.94 | 46.34 | 1.26 | 49.85 | 13.79 | 13.87 |
| Repeated | 19.17 | 18.20 | 11.23 | 46.55 | 1.26 | 49.66 | 13.77 | 13.88 |

The potential was tested against r²SCAN+rVV10 in a cell of 50 atoms of F1, at rest and with every atom moved at random by about 0.06 Å along each axis, one way and then the opposite way. The part of the forces that changes sign is harmonic, and the part that keeps its sign is anharmonic.

| Part | DFT's rms force (eV/Å) | The potential's over DFT's, by least squares | Rms miss |
| --- | --- | --- | --- |
| Harmonic | 0.3413 | 1.02 | 3% |
| Anharmonic | 0.0546 | 1.03 | 5% |

Scaling each set of constants to match DFT gives a further row. The expansion goes as the cubic constants over the square of the harmonic ones, γ as their plain ratio, B as the harmonic ones, and the entropy as −1.5R times their logarithm.

| Value | Source | Arithmetic | Change |
| --- | --- | --- | --- |
| Volume expansion, first order (10⁻⁶/K) | supercell, mesh and strain | 46.55 − 46.34 | 0.21 |
| Volume expansion, first order (10⁻⁶/K) | the potential against DFT | 46.34 × (1.02²/1.03 − 1) | 0.47 |
| Grüneisen parameter, αBV/Cv | supercell, mesh and strain | 1.26 − 1.26 | 0.00 |
| Grüneisen parameter, αBV/Cv | the potential against DFT | 1.26 × (1.02/1.03 − 1) | −0.01 |
| Cp (J/(K mol of atoms)) | supercell, mesh and strain | 13.77 − 13.79 | −0.02 |
| Cp (J/(K mol of atoms)) | the expansion's bar | 2 × 0.51/46.34 × 0.28, which is Cp − Cv | 0.01 |
| Vibrational entropy (J/(K mol of atoms)) | supercell, mesh and strain | 13.88 − 13.87 | 0.01 |
| Vibrational entropy (J/(K mol of atoms)) | the potential against DFT | 1.5R × ln 1.02 | 0.25 |
| Static bulk modulus (GPa) | supercell, mesh and strain | 49.66 − 49.85 | −0.19 |
| Static bulk modulus (GPa) | the potential against DFT | 49.85 × (1/1.02 − 1) | −0.98 |

A value's bar is the root of the sum of the squares of its changes, and at least one in the last place that is printed.

## The polymorph's values

| At 300 K | Value | Error bar | The bar covers |
| --- | --- | --- | --- |
| Volume expansion, first order (10⁻⁶/K) | 46.3 | ±0.5 | supercell, mesh and strain; the potential against DFT |
| Grüneisen parameter, αBV/Cv | 1.26 | ±0.01 | supercell, mesh and strain; the potential against DFT |
| Cp (J/(K mol of atoms)) | 13.79 | ±0.02 | supercell, mesh and strain; the expansion's bar |
| Vibrational entropy (J/(K mol of atoms)) | 13.87 | ±0.25 | supercell, mesh and strain; the potential against DFT |
| Static bulk modulus (GPa) | 49.8 | ±1.0 | supercell, mesh and strain; the potential against DFT |
| Cp (J/(g K)) | 0.917 | ±0.001 | supercell, mesh and strain; the expansion's bar |
| Debye temperature of the hot limit, from the mean square frequency (K) | 1429 | not calculated | nothing |

The linear expansion of F1 at 300 K, to first order and in 10⁻⁶/K, is:

| Run | Along a | Along b | Along c | Least principal value | Middle | Greatest |
| --- | --- | --- | --- | --- | --- | --- |
| Main | 18.8 | 18.3 | 6.9 | 4.8 | 18.6 | 23.0 |
| Repeated with other settings | 19.2 | 18.2 | 11.2 | 8.7 | 18.5 | 19.3 |

As a test, six supercells were drawn from the harmonic phonons' own distribution of displacements, with zero-point motion. This is the rms force that the harmonic constants miss in them, as a share of the whole, at the first of 100, 300 and 600 K where it passes 40%. The test's supercell is smaller than the phonons', and has harmonic constants of its own. A large share need not shift an element's mean frequency much.

| T (K) | All atoms of F1 | H | Mg | S | Ca |
| --- | --- | --- | --- | --- | --- |
| 100 | 35% | 31% | 44% | 23% | 39% |
| 300 | 45% | 41% | 58% | 27% | 41% |

No bar covers anharmonicity beyond the quasi-harmonic level or the functional's error. The test against DFT enters only as overall ratios of the forces in a fixed cell, and strains nothing, so the potential's error can be far over these bars, most of all in the bulk modulus. For F1 the route over volume gave too little to compare with, so the expansion's bar lacks the two theories' difference, which may be its largest part. In F1 45% of the rms force at 300 K isn't harmonic, so its values at that temperature and above are rough. For Mg in F1 44% of the rms force isn't harmonic at 100 K, so that element's motion is rough from there. No separate long-range electric term is added to the phonons, so the splitting of longitudinal from transverse optical modes is missing at Γ and rough near it. Values above room temperature assume that the phase survives. Over all directions, the two runs' linear expansions of F1 differ by up to 10.5 × 10⁻⁶/K, or 58% of the range of the main run's principal values, so the anisotropy isn't resolved.
